# The vibrations under pressure: CsNa5O3, polymorph S1

The nominal charges in CsNa5O3 are Cs +1, Na +1 and O -2.

The modes are from r²SCAN+rVV10, in our DFT code.

Pressure shortens bonds and usually raises their frequencies, and a mode that falls instead may point to a coming distortion. The elastic constants and the atoms' shifts under strain, from strained cells, gave the cell and the atoms for a small pressure of each sign. Each of those cells then had its force constants calculated as the relaxed one had, by displacements of 0.015 Å in r²SCAN+rVV10, in our DFT code.

## The squeezed cell

Its vectors, as rows in Å, are:

```
 3.8689   0.0000   0.0000
 0.0000   3.8689   0.0000
 0.0000   0.0000  18.9548
```

It returned this stress in GPa, positive in tension:

```
-0.4491   0.0000   0.0000
 0.0000  -0.4491   0.0000
 0.0000   0.0000  -0.4492
```

So its pressure is +0.4491 GPa from the relaxed cell's 0.0000, at a volume -1.20% from it. The largest force left on an atom is 5.1 meV/Å. Its displaced cells returned these forces in eV/Å, with the shifts in Å:

```
at rest
O1 0.00000 0.00000 0.00008
O2 0.00000 0.00000 -0.00008
O3 0.00000 0.00000 -0.00008
O4 0.00000 0.00000 -0.00013
O5 0.00000 0.00000 0.00013
O6 0.00000 0.00000 0.00008
Na1 0.00000 0.00000 0.00009
Na2 0.00000 0.00000 -0.00009
Na3 0.00000 0.00000 0.00000
Na4 0.00000 0.00000 0.00000
Na5 0.00000 0.00000 0.00009
Na6 0.00000 0.00000 0.00012
Na7 0.00000 0.00000 0.00012
Na8 0.00000 0.00000 -0.00009
Na9 0.00000 0.00000 -0.00012
Na10 0.00000 0.00000 -0.00012
Cs1 0.00000 0.00000 0.00505
Cs2 0.00000 0.00000 -0.00505

O1 moved by 0.00300 0.00000 0.01470
O1 -0.01423 0.00000 -0.11626
O2 0.00086 0.00000 0.00826
O3 0.00001 0.00000 0.01018
O4 0.00082 0.00000 0.00822
O5 0.00001 0.00000 0.01189
O6 0.00000 0.00000 0.01014
Na1 0.00400 0.00000 0.02830
Na2 0.00004 0.00000 -0.00675
Na3 0.00463 0.00000 0.02893
Na4 0.00193 0.00000 0.02889
Na5 0.00197 0.00000 0.02834
Na6 -0.00003 0.00000 -0.00624
Na7 0.00004 0.00000 -0.00624
Na8 -0.00003 0.00000 -0.00675
Na9 0.00000 0.00000 -0.00564
Na10 0.00000 0.00000 -0.00564
Cs1 0.00000 0.00000 0.00025
Cs2 0.00000 0.00000 -0.00988

O1 moved by -0.00300 0.00000 -0.01470
O1 0.01423 0.00000 0.11643
O2 -0.00084 0.00000 -0.00844
O3 -0.00001 0.00000 -0.01034
O4 -0.00085 0.00000 -0.00845
O5 -0.00001 0.00000 -0.01163
O6 0.00000 0.00000 -0.00998
Na1 -0.00462 0.00000 -0.02884
Na2 -0.00004 0.00000 0.00655
Na3 -0.00400 0.00000 -0.02820
Na4 -0.00197 0.00000 -0.02824
Na5 -0.00193 0.00000 -0.02881
Na6 0.00003 0.00000 0.00650
Na7 -0.00004 0.00000 0.00650
Na8 0.00003 0.00000 0.00655
Na9 0.00000 0.00000 0.00539
Na10 0.00000 0.00000 0.00539
Cs1 0.00000 0.00000 0.00984
Cs2 0.00000 0.00000 -0.00021

O3 moved by 0.00300 0.00000 0.01470
O1 0.00001 0.00000 0.01033
O2 0.00000 0.00000 0.00998
O3 -0.00900 0.00000 -0.09058
O4 0.00093 0.00000 0.00582
O5 0.00000 0.00000 0.01027
O6 0.00003 0.00000 0.00865
Na1 -0.00004 0.00000 -0.00598
Na2 0.00000 0.00000 -0.00514
Na3 0.00000 0.00000 -0.00500
Na4 0.00000 0.00000 -0.00500
Na5 0.00004 0.00000 -0.00598
Na6 0.00584 0.00000 0.03207
Na7 0.00157 0.00000 0.03203
Na8 0.00000 0.00000 -0.00514
Na9 0.00000 0.00000 -0.00505
Na10 0.00000 0.00000 -0.00505
Cs1 0.00052 0.00000 0.03461
Cs2 0.00010 0.00000 -0.01084

O3 moved by -0.00300 0.00000 -0.01470
O1 -0.00001 0.00000 -0.01019
O2 0.00000 0.00000 -0.01014
O3 0.00851 0.00000 0.08948
O4 -0.00090 0.00000 -0.00615
O5 0.00000 0.00000 -0.01002
O6 -0.00003 0.00000 -0.00849
Na1 0.00003 0.00000 0.00615
Na2 0.00000 0.00000 0.00496
Na3 0.00000 0.00000 0.00500
Na4 0.00000 0.00000 0.00500
Na5 -0.00004 0.00000 0.00615
Na6 -0.00515 0.00000 -0.03114
Na7 -0.00161 0.00000 -0.03118
Na8 0.00000 0.00000 0.00496
Na9 0.00000 0.00000 0.00482
Na10 0.00000 0.00000 0.00482
Cs1 -0.00070 0.00000 -0.02478
Cs2 -0.00011 0.00000 0.00074

O4 moved by 0.00300 0.00000 0.01470
O1 0.00085 0.00000 0.00839
O2 0.00001 0.00000 0.01169
O3 0.00090 0.00000 0.00593
O4 -0.01482 0.00000 -0.11613
O5 0.00000 0.00000 0.01177
O6 0.00000 0.00000 0.01023
Na1 0.00192 0.00000 0.02902
Na2 0.00000 0.00000 -0.00589
Na3 0.00004 0.00000 -0.00667
Na4 -0.00003 0.00000 -0.00667
Na5 0.00455 0.00000 0.02906
Na6 0.00199 0.00000 0.02932
Na7 0.00445 0.00000 0.02928
Na8 0.00000 0.00000 -0.00589
Na9 0.00000 0.00000 -0.00567
Na10 0.00000 0.00000 -0.00567
Cs1 0.00015 0.00000 -0.00219
Cs2 0.00000 0.00000 -0.00990

O4 moved by -0.00300 0.00000 -0.01470
O1 -0.00082 0.00000 -0.00828
O2 -0.00001 0.00000 -0.01183
O3 -0.00092 0.00000 -0.00604
O4 0.01486 0.00000 0.11586
O5 0.00000 0.00000 -0.01150
O6 0.00000 0.00000 -0.01007
Na1 -0.00196 0.00000 -0.02818
Na2 0.00000 0.00000 0.00571
Na3 -0.00004 0.00000 0.00665
Na4 0.00003 0.00000 0.00665
Na5 -0.00393 0.00000 -0.02815
Na6 -0.00194 0.00000 -0.02971
Na7 -0.00511 0.00000 -0.02975
Na8 0.00000 0.00000 0.00571
Na9 0.00000 0.00000 0.00543
Na10 0.00000 0.00000 0.00543
Cs1 -0.00016 0.00000 0.01231
Cs2 0.00000 0.00000 -0.00020

Na1 moved by 0.00294 0.00294 0.01441
O1 0.00453 0.00189 0.02847
O2 0.00004 -0.00003 -0.00660
O3 -0.00003 0.00004 -0.00602
O4 0.00192 0.00385 0.02754
O5 0.00000 0.00000 -0.00556
O6 0.00000 0.00000 -0.00487
Na1 -0.01179 -0.01107 -0.07067
Na2 0.00000 0.00000 0.00260
Na3 -0.00061 -0.00075 0.01900
Na4 0.00034 0.00034 0.00400
Na5 0.00600 0.00599 -0.02336
Na6 -0.00074 -0.00059 0.01899
Na7 0.00033 0.00033 0.00393
Na8 0.00000 0.00000 0.00277
Na9 0.00000 0.00000 0.00261
Na10 0.00000 0.00000 0.00261
Cs1 0.00000 0.00001 0.00724
Cs2 0.00000 0.00000 -0.00266

Na1 moved by -0.00294 -0.00294 -0.01441
O1 -0.00392 -0.00193 -0.02757
O2 -0.00003 0.00003 0.00644
O3 0.00004 -0.00004 0.00587
O4 -0.00188 -0.00446 -0.02856
O5 0.00000 0.00000 0.00582
O6 0.00000 0.00000 0.00503
Na1 0.01110 0.01176 0.07087
Na2 0.00000 0.00000 -0.00278
Na3 0.00057 0.00071 -0.01866
Na4 -0.00032 -0.00032 -0.00400
Na5 -0.00599 -0.00600 0.02354
Na6 0.00079 0.00063 -0.01910
Na7 -0.00035 -0.00035 -0.00368
Na8 0.00000 0.00000 -0.00295
Na9 0.00000 0.00000 -0.00285
Na10 0.00000 0.00000 -0.00285
Cs1 0.00000 -0.00001 0.00286
Cs2 0.00000 0.00000 -0.00744

Na3 moved by 0.00300 0.00000 0.01470
O1 0.00399 0.00000 0.02825
O2 0.00193 0.00000 0.02885
O3 0.00000 0.00000 -0.00508
O4 0.00003 0.00000 -0.00678
O5 -0.00003 0.00000 -0.00654
O6 0.00000 0.00000 -0.00492
Na1 -0.00058 0.00000 0.01911
Na2 0.00035 0.00000 0.00398
Na3 -0.01135 0.00000 -0.07208
Na4 0.00611 0.00000 -0.02386
Na5 0.00033 0.00000 0.00417
Na6 0.00000 0.00000 0.00290
Na7 0.00000 0.00000 0.00273
Na8 -0.00077 0.00000 0.01929
Na9 0.00000 0.00000 0.00266
Na10 0.00000 0.00000 0.00248
Cs1 0.00000 0.00000 0.00747
Cs2 0.00000 0.00000 -0.00263

Na3 moved by -0.00300 0.00000 -0.01470
O1 -0.00463 0.00000 -0.02889
O2 -0.00197 0.00000 -0.02828
O3 0.00000 0.00000 0.00492
O4 -0.00004 0.00000 0.00653
O5 0.00003 0.00000 0.00678
O6 0.00000 0.00000 0.00508
Na1 0.00062 0.00000 -0.01929
Na2 -0.00033 0.00000 -0.00417
Na3 0.01207 0.00000 0.07215
Na4 -0.00612 0.00000 0.02386
Na5 -0.00035 0.00000 -0.00398
Na6 0.00000 0.00000 -0.00266
Na7 0.00000 0.00000 -0.00248
Na8 0.00072 0.00000 -0.01911
Na9 0.00000 0.00000 -0.00290
Na10 0.00000 0.00000 -0.00273
Cs1 0.00000 0.00000 0.00263
Cs2 0.00000 0.00000 -0.00747

Na6 moved by 0.00294 0.00294 0.01441
O1 -0.00003 0.00004 -0.00617
O2 0.00000 0.00000 -0.00548
O3 0.00504 0.00159 0.03054
O4 0.00191 0.00501 0.02919
O5 0.00000 0.00000 -0.00531
O6 0.00000 0.00000 -0.00476
Na1 -0.00078 -0.00063 0.01932
Na2 0.00000 0.00000 0.00264
Na3 0.00000 0.00000 0.00273
Na4 0.00000 0.00000 0.00255
Na5 0.00035 0.00035 0.00389
Na6 -0.01171 -0.01380 -0.06922
Na7 0.00599 0.00601 -0.02259
Na8 0.00000 0.00000 0.00264
Na9 0.00000 0.00000 0.00246
Na10 0.00000 0.00000 0.00246
Cs1 -0.00077 0.00142 0.01800
Cs2 0.00000 0.00000 -0.00288

Na6 moved by -0.00294 -0.00294 -0.01441
O1 0.00003 -0.00004 0.00632
O2 0.00000 0.00000 0.00533
O3 -0.00574 -0.00153 -0.03144
O4 -0.00195 -0.00436 -0.02870
O5 0.00000 0.00000 0.00557
O6 0.00000 0.00000 0.00492
Na1 0.00074 0.00059 -0.01878
Na2 0.00000 0.00000 -0.00282
Na3 0.00000 0.00000 -0.00273
Na4 0.00000 0.00000 -0.00256
Na5 -0.00034 -0.00033 -0.00371
Na6 0.01245 0.01317 0.06932
Na7 -0.00601 -0.00599 0.02285
Na8 0.00000 0.00000 -0.00282
Na9 0.00000 0.00000 -0.00270
Na10 0.00000 0.00000 -0.00270
Cs1 0.00081 -0.00151 -0.00811
Cs2 0.00000 0.00000 -0.00723

Cs1 moved by 0.00300 0.00000 0.01470
O1 0.00000 0.00000 -0.00471
O2 0.00000 0.00000 -0.00489
O3 0.00069 0.00000 0.02972
O4 0.00016 0.00000 -0.00736
O5 0.00000 0.00000 -0.00470
O6 0.00010 0.00000 -0.00569
Na1 0.00000 0.00000 0.00232
Na2 0.00000 0.00000 0.00234
Na3 0.00000 0.00000 0.00241
Na4 0.00000 0.00000 0.00241
Na5 0.00001 0.00000 0.00232
Na6 -0.00083 0.00000 0.01351
Na7 0.00154 0.00000 0.01352
Na8 0.00000 0.00000 0.00234
Na9 0.00000 0.00000 0.00209
Na10 0.00000 0.00000 0.00209
Cs1 -0.00282 0.00000 -0.05735
Cs2 0.00112 0.00000 0.00964

Cs1 moved by -0.00300 0.00000 -0.01470
O1 0.00000 0.00000 0.00489
O2 0.00000 0.00000 0.00477
O3 -0.00052 0.00000 -0.02967
O4 -0.00015 0.00000 0.00715
O5 0.00000 0.00000 0.00499
O6 -0.00011 0.00000 0.00589
Na1 0.00000 0.00000 -0.00214
Na2 0.00000 0.00000 -0.00254
Na3 0.00000 0.00000 -0.00243
Na4 0.00000 0.00000 -0.00243
Na5 -0.00001 0.00000 -0.00214
Na6 0.00079 0.00000 -0.01313
Na7 -0.00145 0.00000 -0.01312
Na8 0.00000 0.00000 -0.00254
Na9 0.00000 0.00000 -0.00235
Na10 0.00000 0.00000 -0.00235
Cs1 0.00269 0.00000 0.06730
Cs2 -0.00121 0.00000 -0.02015
```

## The stretched cell

Its vectors, as rows in Å, are:

```
 3.8879   0.0000   0.0000
 0.0000   3.8879   0.0000
 0.0000   0.0000  19.2262
```

It returned this stress in GPa, positive in tension:

```
0.4186  0.0000  0.0000
0.0000  0.4186  0.0000
0.0000  0.0000  0.4183
```

So its pressure is -0.4185 GPa from the relaxed cell's 0.0000, at a volume +1.20% from it. The largest force left on an atom is 4.5 meV/Å. Its displaced cells returned these forces in eV/Å, with the shifts in Å:

```
at rest
O1 0.00000 0.00000 0.00010
O2 0.00000 0.00000 -0.00010
O3 0.00000 0.00000 -0.00009
O4 0.00000 0.00000 -0.00014
O5 0.00000 0.00000 0.00014
O6 0.00000 0.00000 0.00009
Na1 0.00000 0.00000 0.00011
Na2 0.00000 0.00000 -0.00011
Na3 0.00000 0.00000 0.00000
Na4 0.00000 0.00000 0.00000
Na5 0.00000 0.00000 0.00011
Na6 0.00000 0.00000 0.00014
Na7 0.00000 0.00000 0.00014
Na8 0.00000 0.00000 -0.00011
Na9 0.00000 0.00000 -0.00014
Na10 0.00000 0.00000 -0.00014
Cs1 0.00000 0.00000 0.00449
Cs2 0.00000 0.00000 -0.00449

O1 moved by 0.00297 0.00000 0.01470
O1 -0.01333 0.00000 -0.11210
O2 0.00085 0.00000 0.00803
O3 0.00001 0.00000 0.00981
O4 0.00081 0.00000 0.00799
O5 0.00001 0.00000 0.01155
O6 0.00000 0.00000 0.00977
Na1 0.00356 0.00000 0.02731
Na2 0.00003 0.00000 -0.00660
Na3 0.00415 0.00000 0.02789
Na4 0.00195 0.00000 0.02786
Na5 0.00198 0.00000 0.02734
Na6 -0.00003 0.00000 -0.00603
Na7 0.00004 0.00000 -0.00603
Na8 -0.00003 0.00000 -0.00660
Na9 0.00000 0.00000 -0.00547
Na10 0.00000 0.00000 -0.00547
Cs1 0.00000 0.00000 -0.00013
Cs2 0.00000 0.00000 -0.00914

O1 moved by -0.00297 0.00000 -0.01470
O1 0.01333 0.00000 0.11225
O2 -0.00082 0.00000 -0.00826
O3 -0.00001 0.00000 -0.00998
O4 -0.00083 0.00000 -0.00823
O5 -0.00001 0.00000 -0.01127
O6 0.00000 0.00000 -0.00960
Na1 -0.00415 0.00000 -0.02778
Na2 -0.00003 0.00000 0.00635
Na3 -0.00357 0.00000 -0.02718
Na4 -0.00198 0.00000 -0.02721
Na5 -0.00195 0.00000 -0.02775
Na6 0.00003 0.00000 0.00633
Na7 -0.00004 0.00000 0.00633
Na8 0.00003 0.00000 0.00635
Na9 0.00000 0.00000 0.00519
Na10 0.00000 0.00000 0.00519
Cs1 0.00000 0.00000 0.00910
Cs2 0.00000 0.00000 0.00017

O3 moved by 0.00297 0.00000 0.01470
O1 0.00001 0.00000 0.00999
O2 0.00000 0.00000 0.00959
O3 -0.00825 0.00000 -0.08759
O4 0.00092 0.00000 0.00563
O5 0.00000 0.00000 0.00988
O6 0.00003 0.00000 0.00835
Na1 -0.00003 0.00000 -0.00577
Na2 0.00000 0.00000 -0.00498
Na3 0.00000 0.00000 -0.00482
Na4 0.00000 0.00000 -0.00482
Na5 0.00004 0.00000 -0.00577
Na6 0.00536 0.00000 0.03107
Na7 0.00161 0.00000 0.03103
Na8 0.00000 0.00000 -0.00498
Na9 0.00000 0.00000 -0.00484
Na10 0.00000 0.00000 -0.00484
Cs1 0.00026 0.00000 0.03286
Cs2 0.00006 0.00000 -0.01001

O3 moved by -0.00297 0.00000 -0.01470
O1 -0.00001 0.00000 -0.00980
O2 0.00000 0.00000 -0.00979
O3 0.00778 0.00000 0.08652
O4 -0.00089 0.00000 -0.00596
O5 0.00000 0.00000 -0.00962
O6 -0.00003 0.00000 -0.00817
Na1 0.00003 0.00000 0.00598
Na2 0.00000 0.00000 0.00475
Na3 0.00000 0.00000 0.00482
Na4 0.00000 0.00000 0.00482
Na5 -0.00004 0.00000 0.00598
Na6 -0.00472 0.00000 -0.03013
Na7 -0.00165 0.00000 -0.03016
Na8 0.00000 0.00000 0.00475
Na9 0.00000 0.00000 0.00457
Na10 0.00000 0.00000 0.00457
Cs1 -0.00042 0.00000 -0.02416
Cs2 -0.00006 0.00000 0.00103

O4 moved by 0.00297 0.00000 0.01470
O1 0.00083 0.00000 0.00819
O2 0.00001 0.00000 0.01132
O3 0.00089 0.00000 0.00574
O4 -0.01391 0.00000 -0.11195
O5 0.00000 0.00000 0.01141
O6 0.00000 0.00000 0.00983
Na1 0.00194 0.00000 0.02802
Na2 0.00000 0.00000 -0.00574
Na3 0.00003 0.00000 -0.00648
Na4 -0.00003 0.00000 -0.00648
Na5 0.00408 0.00000 0.02805
Na6 0.00200 0.00000 0.02832
Na7 0.00400 0.00000 0.02829
Na8 0.00000 0.00000 -0.00574
Na9 0.00000 0.00000 -0.00550
Na10 0.00000 0.00000 -0.00550
Cs1 0.00014 0.00000 -0.00261
Cs2 0.00000 0.00000 -0.00916

O4 moved by -0.00297 0.00000 -0.01470
O1 -0.00081 0.00000 -0.00803
O2 -0.00001 0.00000 -0.01150
O3 -0.00092 0.00000 -0.00587
O4 0.01395 0.00000 0.11167
O5 0.00000 0.00000 -0.01113
O6 0.00000 0.00000 -0.00965
Na1 -0.00197 0.00000 -0.02715
Na2 0.00000 0.00000 0.00551
Na3 -0.00003 0.00000 0.00646
Na4 0.00003 0.00000 0.00646
Na5 -0.00350 0.00000 -0.02712
Na6 -0.00197 0.00000 -0.02866
Na7 -0.00462 0.00000 -0.02870
Na8 0.00000 0.00000 0.00551
Na9 0.00000 0.00000 0.00521
Na10 0.00000 0.00000 0.00521
Cs1 -0.00015 0.00000 0.01161
Cs2 0.00000 0.00000 0.00018

Na1 moved by 0.00292 0.00292 0.01442
O1 0.00407 0.00191 0.02748
O2 0.00003 -0.00003 -0.00645
O3 -0.00003 0.00004 -0.00584
O4 0.00193 0.00344 0.02655
O5 0.00000 0.00000 -0.00538
O6 0.00000 0.00000 -0.00468
Na1 -0.01119 -0.01053 -0.06812
Na2 0.00000 0.00000 0.00250
Na3 -0.00059 -0.00073 0.01858
Na4 0.00033 0.00033 0.00389
Na5 0.00584 0.00582 -0.02303
Na6 -0.00071 -0.00058 0.01860
Na7 0.00032 0.00032 0.00384
Na8 0.00000 0.00000 0.00266
Na9 0.00000 0.00000 0.00250
Na10 0.00000 0.00000 0.00249
Cs1 0.00000 0.00001 0.00658
Cs2 0.00000 0.00000 -0.00219

Na1 moved by -0.00292 -0.00292 -0.01442
O1 -0.00350 -0.00194 -0.02656
O2 -0.00003 0.00003 0.00625
O3 0.00003 -0.00004 0.00568
O4 -0.00190 -0.00401 -0.02756
O5 0.00000 0.00000 0.00565
O6 0.00000 0.00000 0.00486
Na1 0.01055 0.01116 0.06833
Na2 0.00000 0.00000 -0.00273
Na3 0.00056 0.00068 -0.01824
Na4 -0.00031 -0.00031 -0.00389
Na5 -0.00582 -0.00584 0.02326
Na6 0.00076 0.00061 -0.01866
Na7 -0.00034 -0.00034 -0.00355
Na8 0.00000 0.00000 -0.00289
Na9 0.00000 0.00000 -0.00278
Na10 0.00000 0.00000 -0.00278
Cs1 0.00000 -0.00001 0.00240
Cs2 0.00000 0.00000 -0.00679

Na3 moved by 0.00297 0.00000 0.01470
O1 0.00356 0.00000 0.02725
O2 0.00195 0.00000 0.02779
O3 0.00000 0.00000 -0.00491
O4 0.00003 0.00000 -0.00661
O5 -0.00003 0.00000 -0.00634
O6 0.00000 0.00000 -0.00473
Na1 -0.00057 0.00000 0.01871
Na2 0.00033 0.00000 0.00385
Na3 -0.01079 0.00000 -0.06946
Na4 0.00593 0.00000 -0.02354
Na5 0.00031 0.00000 0.00409
Na6 0.00000 0.00000 0.00283
Na7 0.00000 0.00000 0.00266
Na8 -0.00074 0.00000 0.01883
Na9 0.00000 0.00000 0.00255
Na10 0.00000 0.00000 0.00237
Cs1 0.00000 0.00000 0.00682
Cs2 0.00000 0.00000 -0.00216

Na3 moved by -0.00297 0.00000 -0.01470
O1 -0.00416 0.00000 -0.02783
O2 -0.00198 0.00000 -0.02728
O3 0.00000 0.00000 0.00473
O4 -0.00004 0.00000 0.00634
O5 0.00003 0.00000 0.00660
O6 0.00000 0.00000 0.00491
Na1 0.00060 0.00000 -0.01883
Na2 -0.00032 0.00000 -0.00408
Na3 0.01145 0.00000 0.06953
Na4 -0.00595 0.00000 0.02354
Na5 -0.00033 0.00000 -0.00385
Na6 0.00000 0.00000 -0.00255
Na7 0.00000 0.00000 -0.00237
Na8 0.00070 0.00000 -0.01871
Na9 0.00000 0.00000 -0.00283
Na10 0.00000 0.00000 -0.00266
Cs1 0.00000 0.00000 0.00216
Cs2 0.00000 0.00000 -0.00682

Na6 moved by 0.00292 0.00292 0.01442
O1 -0.00003 0.00004 -0.00597
O2 0.00000 0.00000 -0.00532
O3 0.00461 0.00163 0.02956
O4 0.00193 0.00453 0.02818
O5 0.00000 0.00000 -0.00512
O6 0.00000 0.00000 -0.00453
Na1 -0.00076 -0.00061 0.01892
Na2 0.00000 0.00000 0.00252
Na3 0.00000 0.00000 0.00264
Na4 0.00000 0.00000 0.00247
Na5 0.00034 0.00034 0.00381
Na6 -0.01119 -0.01312 -0.06667
Na7 0.00583 0.00584 -0.02222
Na8 0.00000 0.00000 0.00252
Na9 0.00000 0.00000 0.00234
Na10 0.00000 0.00000 0.00234
Cs1 -0.00073 0.00135 0.01688
Cs2 0.00000 0.00000 -0.00237

Na6 moved by -0.00292 -0.00292 -0.01442
O1 0.00003 -0.00003 0.00615
O2 0.00000 0.00000 0.00513
O3 -0.00527 -0.00157 -0.03046
O4 -0.00197 -0.00392 -0.02772
O5 0.00000 0.00000 0.00539
O6 0.00000 0.00000 0.00470
Na1 0.00071 0.00058 -0.01834
Na2 0.00000 0.00000 -0.00275
Na3 0.00000 0.00000 -0.00264
Na4 0.00000 0.00000 -0.00247
Na5 -0.00032 -0.00032 -0.00358
Na6 0.01189 0.01253 0.06677
Na7 -0.00584 -0.00583 0.02252
Na8 0.00000 0.00000 -0.00275
Na9 0.00000 0.00000 -0.00263
Na10 0.00000 0.00000 -0.00262
Cs1 0.00077 -0.00143 -0.00809
Cs2 0.00000 0.00000 -0.00660

Cs1 moved by 0.00297 0.00000 0.01470
O1 0.00000 0.00000 -0.00451
O2 0.00000 0.00000 -0.00474
O3 0.00041 0.00000 0.02854
O4 0.00015 0.00000 -0.00722
O5 0.00000 0.00000 -0.00452
O6 0.00006 0.00000 -0.00541
Na1 0.00000 0.00000 0.00225
Na2 0.00000 0.00000 0.00222
Na3 0.00000 0.00000 0.00232
Na4 0.00000 0.00000 0.00232
Na5 0.00001 0.00000 0.00225
Na6 -0.00078 0.00000 0.01293
Na7 0.00146 0.00000 0.01294
Na8 0.00000 0.00000 0.00222
Na9 0.00000 0.00000 0.00201
Na10 0.00000 0.00000 0.00201
Cs1 -0.00205 0.00000 -0.05198
Cs2 0.00072 0.00000 0.00637

Cs1 moved by -0.00297 0.00000 -0.01470
O1 0.00000 0.00000 0.00473
O2 0.00000 0.00000 0.00457
O3 -0.00026 0.00000 -0.02850
O4 -0.00014 0.00000 0.00699
O5 0.00000 0.00000 0.00482
O6 -0.00007 0.00000 0.00564
Na1 0.00000 0.00000 -0.00202
Na2 0.00000 0.00000 -0.00247
Na3 0.00000 0.00000 -0.00234
Na4 0.00000 0.00000 -0.00234
Na5 -0.00001 0.00000 -0.00202
Na6 0.00075 0.00000 -0.01253
Na7 -0.00137 0.00000 -0.01252
Na8 0.00000 0.00000 -0.00247
Na9 0.00000 0.00000 -0.00231
Na10 0.00000 0.00000 -0.00231
Cs1 0.00191 0.00000 0.06074
Cs2 -0.00078 0.00000 -0.01567
```

## The modes' shifts

Each relaxed mode's eigenvector was applied to the two cells' dynamical matrices, which gives its frequency in each to first order and keeps the modes paired. The bulk modulus from the two cells is 0.8677/0.02400 = 36.2 GPa. For the highest mode the slope is (446.77 − 438.76)/0.8677 = 9.23 cm⁻¹ per GPa, and its Grüneisen parameter, the modulus times the slope over the frequency, is 36.2 × 9.23/442.7 = 0.75. An error bar is half the difference between the slopes from squeezing and from stretching, so it holds both the noise and the curvature.

| cm⁻¹ | Symmetry | Squeezed | Stretched | Slope (cm⁻¹ per GPa) | Grüneisen parameter | Kinetic energy and motion |
| --- | --- | --- | --- | --- | --- | --- |
| 37.32 | Eu | 39.43 | 35.22 | 4.84 ± 0.17 | 4.69 | Cs 53%, Na 35% |
| 39.57 | Eg | 42.67 | 36.84 | 6.73 ± 0.19 | 6.15 | Cs 67%, Na 23% |
| 57.17 | Eg | 60.25 | 54.18 | 6.99 ± 0.15 | 4.42 | Na 47%, Cs 33%, O 20% |
| 58.07 | A1g | 61.31 | 55.11 | 7.16 ± 0.08 | 4.46 | Cs 70%, Na 19% |
| 81.31 | Eu | 83.15 | 79.50 | 4.21 ± 0.11 | 1.87 | Na 73%, O 26% |
| 82.80 | A2u | 83.72 | 81.92 | 2.07 ± 0.03 | 0.90 | Cs 48%, Na 36%, O 16% |
| 109.23 | Eg | 111.12 | 107.37 | 4.32 ± 0.13 | 1.43 | Na 84%, O 16% |
| 128.73 | B1g | 131.44 | 126.03 | 6.23 ± 0.21 | 1.75 | Na 100% |
| 129.40 | Eu | 131.76 | 127.06 | 5.42 ± 0.17 | 1.51 | Na 95% |
| 136.28 | A1g | 138.15 | 134.50 | 4.20 ± 0.05 | 1.11 | Na 54%, Cs 26%, O 20% |
| 158.98 | B2u | 161.48 | 156.50 | 5.74 ± 0.18 | 1.30 | Na 100% |
| 183.90 | A2u | 185.53 | 182.32 | 3.70 ± 0.07 | 0.73 | Na 61%, O 33% |
| 194.12 | B1g | 196.51 | 191.75 | 5.48 ± 0.17 | 1.02 | Na 100% |
| 223.70 | B2u | 226.08 | 221.34 | 5.46 ± 0.17 | 0.88 | Na 100% |
| 233.59 | Eu | 235.90 | 231.33 | 5.27 ± 0.13 | 0.82 | O 57%, Na 43% |
| 233.94 | Eg | 236.26 | 231.67 | 5.29 ± 0.13 | 0.82 | O 57%, Na 43% |
| 242.24 | B1g | 244.64 | 239.87 | 5.50 ± 0.17 | 0.82 | Na 100% |
| 243.69 | A1g | 245.65 | 241.77 | 4.47 ± 0.13 | 0.66 | Na 64%, O 33% |
| 250.12 | Eg | 252.22 | 248.04 | 4.82 ± 0.14 | 0.70 | Na 98% |
| 255.86 | Eu | 257.51 | 254.23 | 3.78 ± 0.12 | 0.53 | Na 92% |
| 259.41 | Eg | 260.24 | 258.57 | 1.93 ± 0.07 | 0.27 | Na 78%, O 22% |
| 279.75 | Eu | 283.15 | 276.40 | 7.78 ± 0.24 | 1.01 | Na 68%, O 32%; stretches Na–O |
| 279.86 | Eg | 283.29 | 276.47 | 7.87 ± 0.24 | 1.02 | Na 68%, O 32%; stretches Na–O |
| 282.28 | A2u | 284.56 | 280.04 | 5.21 ± 0.13 | 0.67 | O 52%, Na 48% |
| 305.27 | Eu | 310.18 | 300.41 | 11.26 ± 0.36 | 1.33 | O 75%, Na 25%; stretches Na–O |
| 308.56 | Eg | 313.70 | 303.45 | 11.82 ± 0.38 | 1.38 | O 73%, Na 27%; stretches Na–O |
| 315.91 | Eu | 321.02 | 310.84 | 11.74 ± 0.38 | 1.34 | O 70%, Na 30%; stretches Na–O |
| 316.35 | Eg | 321.51 | 311.22 | 11.85 ± 0.38 | 1.35 | O 69%, Na 31%; stretches Na–O |
| 322.97 | A2u | 325.71 | 320.27 | 6.27 ± 0.18 | 0.70 | Na 60%, O 39%; stretches Na–O |
| 354.34 | A1g | 357.45 | 351.27 | 7.13 ± 0.22 | 0.73 | O 94%; stretches Na–O |
| 383.83 | A2u | 387.27 | 380.42 | 7.89 ± 0.24 | 0.74 | O 72%, Na 27%; stretches Na–O |
| 405.92 | A1g | 409.45 | 402.44 | 8.08 ± 0.25 | 0.72 | O 70%, Na 30%; stretches Na–O |
| 431.11 | A2u | 434.97 | 427.31 | 8.83 ± 0.26 | 0.74 | O 72%, Na 28%; stretches Na–O |
| 442.75 | A1g | 446.77 | 438.76 | 9.23 ± 0.28 | 0.75 | O 73%, Na 27%; stretches Na–O |

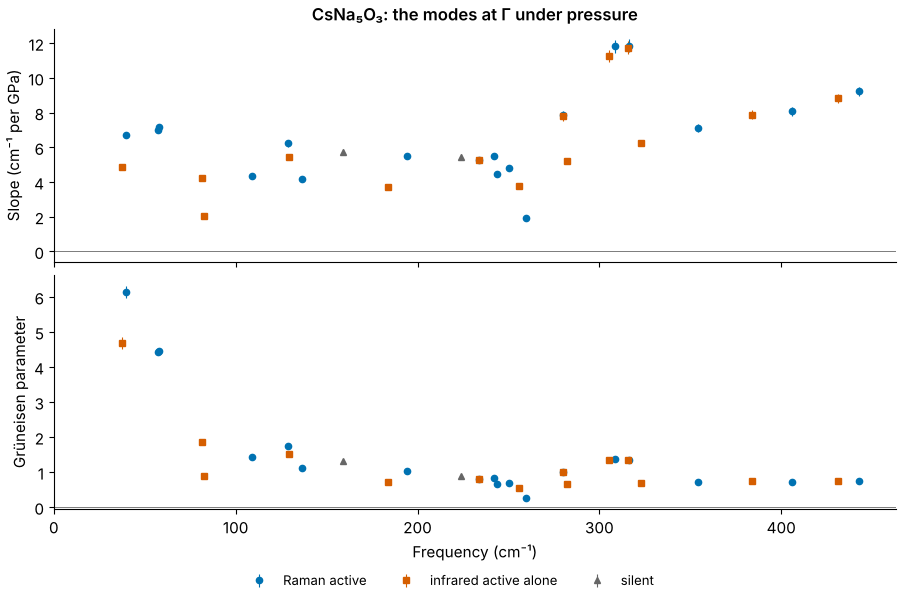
The slope with pressure (top) and the Grüneisen parameter (bottom) of each mode at Γ of polymorph S1 of CsNa5O3. An error bar is half the difference between the slopes from squeezing and from stretching.

The error bars are numerical, and rounded up. They leave out the functional's own error, which is usually the larger, and all effects of temperature.

```
Our DFT code, r²SCAN+rVV10, the forces in the squeezed cell: 18 atoms (P4/nmm at rest), 6×6×2 k-points, 500 eV, 3 s (median of 15 runs) on one NVIDIA H100 GPU
Our DFT code, r²SCAN+rVV10, the forces in the stretched cell: 18 atoms (P4/nmm at rest), 6×6×2 k-points, 500 eV, 3 s (median of 15 runs) on one NVIDIA H100 GPU
```
